# Field gradients at the nuclei: K2CrPdO5, polymorph S43

The nominal charges in K2CrPdO5 are K +1, Cr +6, Pd +2 and O -2.

A nucleus with a spin above 1/2 isn't spherical, so its energy depends on its direction in the gradient of the electric field at its site. That gradient is a traceless tensor, zero at a cubic site, and comes mostly from the atom's own p and d electrons close to the nucleus. It is therefore a sensitive mark of how a site is bonded. Its principal values are ordered so that |Vxx| ≤ |Vyy| ≤ |Vzz|, and it is described by Vzz and the asymmetry η = |Vxx − Vyy|/|Vzz|. The sign of Vzz means little where η is near 1.

VASP finds the tensor from the all-electron density that the PAW method rebuilds inside each atom. The structures are held as they were relaxed in r²SCAN+rVV10, and the dispersion term, which hardly touches the density, is left out here. Each run is made in r²SCAN and again in LAK, a meta-GGA of another design, and the difference is the error bar. Each functional has its own zero of total energy, so the two energies can't be compared. The bar shows how far a value hangs on the functional, and leaves out the error of the structure, vibrations and spin–orbit coupling. Like atoms' values are averaged. A gradient under 0.005×10²¹ V/m² is within the numerical noise, and gets no η or coupling.

The coupling C_Q = eQVzz/h sets the levels of H = h C_Q [3Iz² − I(I + 1) + η(Ix² − Iy²)]/(4I(2I − 1)), whose transitions in no magnetic field are the lines of quadrupole resonance. Nuclear constants, which are inputs: ¹⁷O, spin 5/2, Q = -25.6 mb; ³⁹K, spin 3/2, Q = 60.3 mb; ⁵³Cr, spin 3/2, Q = -150 mb.

Polymorph S43 has the space group P21/m and 36 atoms in its cell. Taken as metals: PdO.

For reference, K2CrO4 and PdO are relaxed in the same way and put through the same calculation. They made up the lowest mixture of competing phases at 0 K in the learned potential of the structure search. DFT may favour another mixture, so a sample that split could hold other phases, with other spectra.

Values at Pd are in VASP's tables but aren't used, since they hang on shells that this calculation treats poorly.

## K2CrPdO5, polymorph S43

Within 0.02 Å its space group is P21/m, and its cell of 36 atoms has these vectors in Å, which fix x, y and z: a₁ = (0.0000, -5.4407, 0.0000); a₂ = (-7.1805, 0.0000, 0.0132); a₃ = (0.0840, 0.0000, -13.8572). Each atom's number in VASP's tables for this cell (a supercell has its own), its site and its fractional coordinates are:

```
  1 O1    0.25000 0.99146 0.90919
  2 O1    0.75000 0.00854 0.09081
  3 O2    0.25000 0.94028 0.33540
  4 O2    0.75000 0.05972 0.66460
  5 O3    0.25000 0.85920 0.52210
  6 O3    0.75000 0.14080 0.47790
  7 O4    0.25000 0.30869 0.01666
  8 O4    0.75000 0.69131 0.98334
  9 O5    0.99904 0.34781 0.24961
 10 O5    0.50096 0.34781 0.24961
 11 O5    0.00096 0.65219 0.75039
 12 O5    0.49904 0.65219 0.75039
 13 O6    0.49946 0.36022 0.59899
 14 O7    0.00211 0.29178 0.84956
 15 O7    0.50211 0.70822 0.15044
 16 O6    0.99946 0.63978 0.40101
 17 O7    0.99789 0.70822 0.15044
 18 O6    0.50054 0.63978 0.40101
 19 O6    0.00054 0.36022 0.59899
 20 O7    0.49789 0.29178 0.84956
 21 K1    0.25000 0.05981 0.15501
 22 K2    0.75000 0.01670 0.30311
 23 K2    0.25000 0.98330 0.69689
 24 K1    0.75000 0.94019 0.84499
 25 K3    0.25000 0.28275 0.42558
 26 K3    0.75000 0.71725 0.57442
 27 K4    0.25000 0.64446 0.92535
 28 K4    0.75000 0.35554 0.07465
 29 Cr1   0.75000 0.78053 0.09276
 30 Cr2   0.25000 0.76987 0.41359
 31 Cr2   0.75000 0.23013 0.58641
 32 Cr1   0.25000 0.21947 0.90724
 33 Pd1   0.75000 0.47640 0.79516
 34 Pd1   0.25000 0.52360 0.20484
 35 Pd2   0.75000 0.49310 0.31995
 36 Pd2   0.25000 0.50690 0.68005
```

| Site | Atoms in the cell | Neighbours (within 1.2 times either atom's nearest, as they are or scaled by covalent radii, with no atom but hydrogen between; a cation among anions lists only those) |
| --- | --- | --- |
| O1 | 2 | 1 Cr at 1.64 Å; 1 K at 2.50 Å; 3 K at 2.88–2.94 Å |
| O2 | 2 | 1 Cr at 1.64 Å; 4 K at 2.65–2.81 Å |
| O3 | 2 | 1 Cr at 1.63 Å; 1 K at 2.57 Å; 2 K at 3.00 Å |
| O4 | 2 | 1 Cr at 1.64 Å; 4 K at 2.63–2.86 Å |
| O5 | 4 | 2 Pd at 1.96 Å; 4 K at 2.78–2.84 Å |
| O6 | 4 | 1 Cr at 1.66 Å; 1 Pd at 2.05 Å; 2 K at 2.81–2.93 Å |
| O7 | 4 | 1 Cr at 1.65 Å; 1 Pd at 2.05 Å; 1 K at 2.87 Å |
| K1 | 2 | 8 O at 2.63–2.88 Å |
| K2 | 2 | 6 O at 2.57–2.94 Å |
| K3 | 2 | 9 O at 2.75–3.00 Å |
| K4 | 2 | 6 O at 2.50–2.86 Å |
| Cr1 | 2 | 4 O at 1.64–1.65 Å |
| Cr2 | 2 | 4 O at 1.63–1.66 Å |
| Pd1 | 2 | 4 O at 1.96–2.05 Å |
| Pd2 | 2 | 4 O at 1.96–2.05 Å |

The main run is in r²SCAN, on a 4×3×2 mesh of k-points. Its settings, its last cycles and its gradients are:

```
ENCUT = 600
LASPH = True
EDIFF = 7.2e-06
ISMEAR = 0
SIGMA = 0.03
METAGGA = R2SCAN
LEFG = True

       N       E                     dE             d eps       ncg     rms          rms(c)
DAV:  14    -0.402917392534E+03   -0.28227E-04   -0.31391E-04  8096   0.113E-01    0.456E-02
DAV:  15    -0.402917383571E+03    0.89630E-05   -0.17920E-05  3936   0.597E-02    0.183E-02
DAV:  16    -0.402917387765E+03   -0.41942E-05   -0.24562E-05  4544   0.400E-02
   1 F= -.40291739E+03 E0= -.40291739E+03  d E =-.265972E-89

Electric field gradients (V/A^2)
---------------------------------------------------------------------
 ion       V_xx      V_yy      V_zz      V_xy      V_xz      V_yz
---------------------------------------------------------------------
   1      30.149   -16.687   -13.462    -0.000     0.782     0.000
   2      30.149   -16.687   -13.462     0.000     0.782     0.000
   3       3.273    -1.271    -2.002     0.000   -27.247    -0.000
   4       3.273    -1.271    -2.002     0.000   -27.247     0.000
   5     -10.705   -17.926    28.631    -0.000    15.287     0.000
   6     -10.705   -17.926    28.631     0.000    15.287     0.000
   7     -12.721   -11.589    24.309    -0.000    20.073    -0.000
   8     -12.721   -11.589    24.309    -0.000    20.073     0.000
   9      31.484    44.499   -75.983    19.332    17.463  -109.653
  10      31.484    44.499   -75.983   -19.332    17.463   109.653
  11      31.484    44.499   -75.983    19.332    17.463  -109.653
  12      31.484    44.499   -75.983   -19.332    17.463   109.653
  13       4.447    18.714   -23.160   -34.385    11.448   -24.659
  14      -9.583    18.028    -8.445   -29.628   -16.283    22.930
  15      -9.583    18.028    -8.445    29.628   -16.283   -22.930
  16       4.447    18.714   -23.160    34.385    11.448    24.659
  17      -9.583    18.028    -8.445   -29.628   -16.283    22.930
  18       4.447    18.714   -23.160   -34.385    11.448   -24.659
  19       4.447    18.714   -23.160    34.385    11.448    24.659
  20      -9.583    18.028    -8.445    29.628   -16.283   -22.930
  21     -15.593    18.687    -3.095    -0.000     7.907     0.000
  22       1.707     0.810    -2.517     0.000    -0.055    -0.000
  23       1.707     0.810    -2.517    -0.000    -0.055     0.000
  24     -15.593    18.687    -3.095     0.000     7.907     0.000
  25       9.493     8.702   -18.195    -0.000    -5.229    -0.000
  26       9.493     8.702   -18.195    -0.000    -5.229     0.000
  27      -6.854     6.929    -0.074    -0.000    11.229    -0.000
  28      -6.854     6.929    -0.074     0.000    11.229     0.000
  29      -4.283     8.507    -4.224     0.000    -2.070    -0.000
  30      -6.786     4.323     2.464     0.000    -0.737     0.000
  31      -6.786     4.323     2.464     0.000    -0.737     0.000
  32      -4.283     8.507    -4.224    -0.000    -2.070    -0.000
  33       3.648    74.525   -78.173     0.000   -46.664     0.000
  34       3.648    74.525   -78.173    -0.000   -46.664     0.000
  35     -17.636    66.432   -48.796     0.000    53.404     0.000
  36     -17.636    66.432   -48.796     0.000    53.404     0.000
```

For an error bar it is repeated in LAK, on a 4×3×2 mesh of k-points. Its settings, its last cycles and its gradients are:

```
ENCUT = 600
LASPH = True
EDIFF = 7.2e-06
ISMEAR = 0
SIGMA = 0.03
METAGGA = LAK
LEFG = True

       N       E                     dE             d eps       ncg     rms          rms(c)
DAV:  12    -0.661634108747E+02   -0.50832E-04   -0.65149E-04  8328   0.206E-01    0.963E-02
DAV:  13    -0.661634009578E+02    0.99169E-05   -0.27827E-04  8136   0.113E-01    0.269E-02
DAV:  14    -0.661633954387E+02    0.55190E-05   -0.21066E-05  4080   0.551E-02
   1 F= -.66163395E+02 E0= -.66163395E+02  d E =-.636523E-22

Electric field gradients (V/A^2)
---------------------------------------------------------------------
 ion       V_xx      V_yy      V_zz      V_xy      V_xz      V_yz
---------------------------------------------------------------------
   1      32.668   -18.087   -14.581     0.000     0.592     0.000
   2      32.668   -18.087   -14.581     0.000     0.592     0.000
   3       4.921    -3.739    -1.182     0.000   -29.482    -0.000
   4       4.921    -3.739    -1.182     0.000   -29.482     0.000
   5     -11.488   -18.883    30.372     0.000    17.384     0.000
   6     -11.488   -18.883    30.372     0.000    17.384     0.000
   7     -13.403   -12.839    26.241    -0.000    22.263     0.000
   8     -13.403   -12.839    26.241    -0.000    22.263     0.000
   9      30.024    42.135   -72.159    18.607    16.642  -105.353
  10      30.024    42.135   -72.159   -18.607    16.642   105.353
  11      30.024    42.135   -72.159    18.607    16.642  -105.353
  12      30.024    42.135   -72.159   -18.607    16.642   105.353
  13       4.602    19.457   -24.059   -34.072     8.965   -22.193
  14     -11.400    18.772    -7.372   -27.726   -14.797    23.090
  15     -11.400    18.772    -7.372    27.726   -14.797   -23.090
  16       4.602    19.457   -24.059    34.072     8.965    22.193
  17     -11.400    18.772    -7.372   -27.726   -14.797    23.090
  18       4.602    19.457   -24.059   -34.072     8.965   -22.193
  19       4.602    19.457   -24.059    34.072     8.965    22.193
  20     -11.400    18.772    -7.372    27.726   -14.797   -23.090
  21     -15.291    18.290    -2.999    -0.000     7.564    -0.000
  22       1.700     0.651    -2.351     0.000     0.283     0.000
  23       1.700     0.651    -2.351    -0.000     0.283     0.000
  24     -15.291    18.290    -2.999     0.000     7.564     0.000
  25       9.836     8.628   -18.465    -0.000    -5.317    -0.000
  26       9.836     8.628   -18.465    -0.000    -5.317     0.000
  27      -7.051     7.332    -0.282    -0.000    11.541    -0.000
  28      -7.051     7.332    -0.282     0.000    11.541     0.000
  29      -3.007     6.886    -3.879    -0.000    -2.089    -0.000
  30      -6.711     2.949     3.762     0.000     0.467     0.000
  31      -6.711     2.949     3.762     0.000     0.467     0.000
  32      -3.007     6.886    -3.879    -0.000    -2.089    -0.000
  33       0.777    75.763   -76.540     0.000   -44.813     0.000
  34       0.777    75.763   -76.540    -0.000   -44.813     0.000
  35     -19.880    68.252   -48.371     0.000    50.557     0.000
  36     -19.880    68.252   -48.371    -0.000    50.557     0.000
```

At Cr1, atom 29 of the table, the tensor's principal values are -2.18, -6.32 and 8.51 V/Å². As 1 V/Å² is 10²⁰ V/m², Vzz = 0.851×10²¹ V/m², and η = |-0.218 − (-0.632)|/0.851 = 0.49. Its coupling is C_Q = eQVzz/h = 0.02418 × (-150) × (0.851) = -3.085 MHz.

| Site | Atoms | Vzz (10²¹ V/m²) | η |
| --- | --- | --- | --- |
| O1 | 2 | +3.016 ± 0.251 | 0.11 ± <0.01 |
| O2 | 2 | +2.801 ± 0.350 | 0.91 ± 0.15 |
| O3 | 2 | +3.387 ± 0.278 | 0.06 ± 0.03 |
| O4 | 2 | +3.310 ± 0.313 | 0.30 ± 0.01 |
| O5 | 4 | -14.438 ± 0.613 | 0.53 ± <0.01 |
| O6 | 4 | +5.558 ± 0.188 | 0.27 ± 0.01 |
| O7 | 4 | +5.034 ± 0.168 | 0.14 ± 0.01 |
| K1 | 2 | -1.942 ± 0.053 | 0.92 ± 0.01 |
| K2 | 2 | -0.252 ± 0.015 | 0.36 ± 0.09 |
| K3 | 2 | -1.915 ± 0.028 | 0.09 ± 0.02 |
| K4 | 2 | -1.519 ± 0.050 | 0.09 ± 0.02 |
| Cr1 | 2 | +0.851 ± 0.162 | 0.49 ± 0.13 |
| Cr2 | 2 | -0.684 ± 0.011 | 0.26 ± 0.14 |

| Site | Nucleus | C_Q (MHz) | Lines with no applied or hyperfine field (MHz) |
| --- | --- | --- | --- |
| O1 | ¹⁷O | -1.87 ± 0.16 | 0.28, 0.56 |
| O2 | ¹⁷O | -1.73 ± 0.22 | 0.43, 0.47 |
| O3 | ¹⁷O | -2.10 ± 0.17 | 0.32, 0.63 |
| O4 | ¹⁷O | -2.05 ± 0.19 | 0.34, 0.60 |
| O5 | ¹⁷O | +8.94 ± 0.38 | 1.70, 2.56 |
| O6 | ¹⁷O | -3.44 ± 0.12 | 0.56, 1.02 |
| O7 | ¹⁷O | -3.12 ± 0.10 | 0.48, 0.93 |
| K1 | ³⁹K | -2.83 ± 0.08 | 1.60 |
| K2 | ³⁹K | -0.367 ± 0.021 | 0.187 |
| K3 | ³⁹K | -2.79 ± 0.04 | 1.40 |
| K4 | ³⁹K | -2.22 ± 0.07 | 1.11 |
| Cr1 | ⁵³Cr | -3.09 ± 0.59 | 1.60 |
| Cr2 | ⁵³Cr | +2.48 ± 0.04 | 1.26 |

## K2CrO4, a competing phase

Within 0.02 Å its space group is P21/c, and its cell of 28 atoms has these vectors in Å, which fix x, y and z: a₁ = (5.8177, 0.0000, -0.0241); a₂ = (0.0000, 7.5676, 0.0000); a₃ = (0.3191, 0.0000, 10.2160). Each atom's number in VASP's tables for this cell (a supercell has its own), its site and its fractional coordinates are:

```
  1 O1    0.73571 0.98720 0.58090
  2 O2    0.52226 0.68600 0.64901
  3 O3    0.27409 0.80222 0.92780
  4 O4    0.51913 0.20678 0.84192
  5 O1    0.23571 0.51280 0.08090
  6 O2    0.02226 0.81400 0.14901
  7 O4    0.98087 0.70679 0.65808
  8 O3    0.22591 0.30222 0.57220
  9 O3    0.77409 0.69778 0.42780
 10 O4    0.01913 0.29322 0.34192
 11 O2    0.97774 0.18600 0.85098
 12 O1    0.76429 0.48720 0.91910
 13 O4    0.48087 0.79322 0.15808
 14 O3    0.72591 0.19778 0.07219
 15 O2    0.47774 0.31400 0.35098
 16 O1    0.26429 0.01280 0.41910
 17 K1    0.74010 0.33820 0.58467
 18 K2    0.23770 0.48778 0.80286
 19 K1    0.24010 0.16180 0.08467
 20 K2    0.26230 0.98778 0.69714
 21 K2    0.73770 0.01222 0.30286
 22 K1    0.75990 0.83820 0.91533
 23 K2    0.76230 0.51222 0.19714
 24 K1    0.25990 0.66180 0.41533
 25 Cr1   0.75388 0.77143 0.57916
 26 Cr1   0.25388 0.72857 0.07916
 27 Cr1   0.74612 0.27143 0.92084
 28 Cr1   0.24612 0.22857 0.42084
```

| Site | Atoms in the cell | Neighbours (within 1.2 times either atom's nearest, as they are or scaled by covalent radii, with no atom but hydrogen between; a cation among anions lists only those) |
| --- | --- | --- |
| O1 | 4 | 1 Cr at 1.64 Å; 3 K at 2.66–2.97 Å |
| O2 | 4 | 1 Cr at 1.64 Å; 4 K at 2.71–2.99 Å |
| O3 | 4 | 1 Cr at 1.65 Å; 5 K at 2.71–3.16 Å |
| O4 | 4 | 1 Cr at 1.64 Å; 4 K at 2.70–3.06 Å |
| K1 | 4 | 8 O at 2.66–3.16 Å |
| K2 | 4 | 8 O at 2.70–2.97 Å |
| Cr1 | 4 | 4 O at 1.64–1.65 Å |

The main run is in r²SCAN, on a 4×3×3 mesh of k-points. Its settings, its last cycles and its gradients are:

```
ENCUT = 600
LASPH = True
EDIFF = 5.6e-06
ISMEAR = 0
SIGMA = 0.03
METAGGA = R2SCAN
LEFG = True

       N       E                     dE             d eps       ncg     rms          rms(c)
DAV:   9    -0.291617099333E+03    0.49596E-04   -0.25281E-05  3880   0.927E-02    0.536E-02
DAV:  10    -0.291617092594E+03    0.67398E-05   -0.33087E-05  4248   0.390E-02    0.416E-02
DAV:  11    -0.291617089929E+03    0.26644E-05   -0.45382E-06  2688   0.323E-02
   1 F= -.29161709E+03 E0= -.29161709E+03  d E =-.147469E-12

Electric field gradients (V/A^2)
---------------------------------------------------------------------
 ion       V_xx      V_yy      V_zz      V_xy      V_xz      V_yz
---------------------------------------------------------------------
   1     -16.220    27.856   -11.636    -3.309    -0.760    -0.724
   2      14.255    -9.055    -5.200    16.723   -13.813    -6.151
   3     -14.136   -10.640    24.776     0.852    -1.909   -16.016
   4      15.493   -13.725    -1.768    13.824    15.295     4.840
   5     -16.220    27.856   -11.636     3.309    -0.760     0.724
   6      14.255    -9.055    -5.200   -16.723   -13.813     6.151
   7      15.493   -13.725    -1.768   -13.824    15.295    -4.840
   8     -14.136   -10.640    24.776    -0.852    -1.909    16.016
   9     -14.136   -10.640    24.776    -0.852    -1.909    16.016
  10      15.493   -13.725    -1.768   -13.824    15.295    -4.840
  11      14.255    -9.055    -5.200   -16.723   -13.813     6.151
  12     -16.220    27.856   -11.636     3.309    -0.760     0.724
  13      15.493   -13.725    -1.768    13.824    15.295     4.840
  14     -14.136   -10.640    24.776     0.852    -1.909   -16.016
  15      14.255    -9.055    -5.200    16.723   -13.813    -6.151
  16     -16.220    27.856   -11.636    -3.309    -0.760    -0.724
  17       0.108    -6.804     6.695     3.047     0.895     1.962
  18      15.408   -17.069     1.661     1.022     0.657     3.084
  19       0.108    -6.804     6.695    -3.047     0.895    -1.962
  20      15.408   -17.069     1.661    -1.022     0.657    -3.084
  21      15.408   -17.069     1.661    -1.022     0.657    -3.084
  22       0.108    -6.804     6.695    -3.047     0.895    -1.962
  23      15.408   -17.069     1.661     1.022     0.657     3.084
  24       0.108    -6.804     6.695     3.047     0.895     1.962
  25       1.630    -7.440     5.810     1.426    -2.196     0.016
  26       1.630    -7.440     5.810    -1.426    -2.196    -0.016
  27       1.630    -7.440     5.810    -1.426    -2.196    -0.016
  28       1.630    -7.440     5.810     1.426    -2.196     0.016
```

For an error bar it is repeated in LAK, on a 4×3×3 mesh of k-points. Its settings, its last cycles and its gradients are:

```
ENCUT = 600
LASPH = True
EDIFF = 5.6e-06
ISMEAR = 0
SIGMA = 0.03
METAGGA = LAK
LEFG = True

       N       E                     dE             d eps       ncg     rms          rms(c)
DAV:   8    -0.148007579864E+03    0.66970E-04   -0.34039E-04  6872   0.144E-01    0.476E-02
DAV:   9    -0.148007589224E+03   -0.93598E-05   -0.74207E-05  5440   0.627E-02    0.157E-02
DAV:  10    -0.148007592489E+03   -0.32649E-05   -0.70953E-06  3024   0.452E-02
   1 F= -.14800759E+03 E0= -.14800759E+03  d E =-.615452E-22

Electric field gradients (V/A^2)
---------------------------------------------------------------------
 ion       V_xx      V_yy      V_zz      V_xy      V_xz      V_yz
---------------------------------------------------------------------
   1     -17.747    31.121   -13.374    -3.701    -0.765    -0.602
   2      15.843   -10.038    -5.805    18.475   -15.518    -7.069
   3     -15.778   -11.719    27.498     0.832    -2.198   -17.714
   4      17.052   -14.893    -2.159    15.092    17.240     5.501
   5     -17.747    31.121   -13.374     3.701    -0.765     0.602
   6      15.843   -10.038    -5.805   -18.475   -15.518     7.069
   7      17.052   -14.893    -2.159   -15.092    17.240    -5.501
   8     -15.778   -11.719    27.498    -0.832    -2.198    17.714
   9     -15.778   -11.719    27.498    -0.832    -2.198    17.714
  10      17.052   -14.893    -2.159   -15.092    17.240    -5.501
  11      15.843   -10.038    -5.805   -18.475   -15.518     7.069
  12     -17.747    31.121   -13.374     3.701    -0.765     0.602
  13      17.052   -14.893    -2.159    15.092    17.240     5.501
  14     -15.778   -11.719    27.498     0.832    -2.198   -17.714
  15      15.843   -10.038    -5.805    18.475   -15.518    -7.069
  16     -17.747    31.121   -13.374    -3.701    -0.765    -0.602
  17       0.034    -6.378     6.344     3.001     0.851     1.879
  18      15.060   -16.910     1.850     1.016     0.574     2.941
  19       0.034    -6.378     6.344    -3.001     0.851    -1.879
  20      15.060   -16.910     1.850    -1.016     0.574    -2.941
  21      15.060   -16.910     1.850    -1.016     0.574    -2.941
  22       0.034    -6.378     6.344    -3.001     0.851    -1.879
  23      15.060   -16.910     1.850     1.016     0.574     2.941
  24       0.034    -6.378     6.344     3.001     0.851     1.879
  25       1.562    -7.145     5.583     1.343    -2.047    -0.068
  26       1.562    -7.145     5.583    -1.343    -2.047     0.068
  27       1.562    -7.145     5.583    -1.343    -2.047     0.068
  28       1.562    -7.145     5.583     1.343    -2.047    -0.068
```

At Cr1, atom 25 of the table, the tensor's principal values are 0.90, 6.77 and -7.67 V/Å². As 1 V/Å² is 10²⁰ V/m², Vzz = -0.767×10²¹ V/m², and η = |0.090 − (0.677)|/0.767 = 0.77. Its coupling is C_Q = eQVzz/h = 0.02418 × (-150) × (-0.767) = 2.781 MHz.

| Site | Atoms | Vzz (10²¹ V/m²) | η |
| --- | --- | --- | --- |
| O1 | 4 | +2.811 ± 0.329 | 0.18 ± 0.02 |
| O2 | 4 | +2.954 ± 0.340 | 0.21 ± 0.01 |
| O3 | 4 | +3.104 ± 0.338 | 0.08 ± 0.01 |
| O4 | 4 | +2.926 ± 0.322 | 0.32 ± 0.03 |
| K1 | 4 | -0.811 ± 0.040 | 0.78 ± <0.01 |
| K2 | 4 | -1.759 ± 0.020 | 0.76 ± 0.02 |
| Cr1 | 4 | -0.767 ± 0.032 | 0.77 ± 0.01 |

| Site | Nucleus | C_Q (MHz) | Lines with no applied or hyperfine field (MHz) |
| --- | --- | --- | --- |
| O1 | ¹⁷O | -1.74 ± 0.20 | 0.27, 0.52 |
| O2 | ¹⁷O | -1.83 ± 0.21 | 0.29, 0.54 |
| O3 | ¹⁷O | -1.92 ± 0.21 | 0.29, 0.58 |
| O4 | ¹⁷O | -1.81 ± 0.20 | 0.30, 0.53 |
| K1 | ³⁹K | -1.18 ± 0.06 | 0.65 |
| K2 | ³⁹K | -2.56 ± 0.03 | 1.40 |
| Cr1 | ⁵³Cr | +2.78 ± 0.11 | 1.52 |

## PdO, a competing phase

Within 0.02 Å its space group is P42/mmc, and its cell of 4 atoms has these vectors in Å, which fix x, y and z: a₁ = (3.0405, 0.0000, 0.0000); a₂ = (0.0000, 3.0405, 0.0000); a₃ = (0.0000, 0.0000, 5.3553). Each atom's number in VASP's tables for this cell (a supercell has its own), its site and its fractional coordinates are:

```
  1 O1    0.50000 0.50000 0.75000
  2 O1    0.50000 0.50000 0.25000
  3 Pd1   0.00000 0.50000 0.50000
  4 Pd1   0.50000 0.00000 0.00000
```

| Site | Atoms in the cell | Neighbours (within 1.2 times either atom's nearest, as they are or scaled by covalent radii, with no atom but hydrogen between; a cation among anions lists only those) |
| --- | --- | --- |
| O1 | 2 | 4 Pd at 2.03 Å |
| Pd1 | 2 | 4 O at 2.03 Å |

The main run is in r²SCAN, on a 14×14×8 mesh of k-points. Its settings, its last cycles and its gradients are:

```
ENCUT = 600
LASPH = True
EDIFF = 8e-07
ISMEAR = 0
SIGMA = 0.1
METAGGA = R2SCAN
LEFG = True

       N       E                     dE             d eps       ncg     rms          rms(c)
DAV:   6    -0.573968311431E+02    0.86169E-05   -0.74449E-05 17853   0.172E-01    0.199E-02
DAV:   7    -0.573968328061E+02   -0.16630E-05   -0.59322E-06 16143   0.385E-02    0.763E-03
DAV:   8    -0.573968329832E+02   -0.17708E-06   -0.34105E-07  9052   0.124E-02
   1 F= -.57396833E+02 E0= -.57395084E+02  d E =-.349882E-02

Electric field gradients (V/A^2)
---------------------------------------------------------------------
 ion       V_xx      V_yy      V_zz      V_xy      V_xz      V_yz
---------------------------------------------------------------------
   1     -10.563   -10.563    21.127     0.000    -0.000     0.000
   2     -10.563   -10.563    21.127    -0.000    -0.000     0.000
   3      23.084   -89.943    66.859    -0.000    -0.000    -0.000
   4     -89.943    23.084    66.859    -0.000    -0.000    -0.000
```

For an error bar it is repeated in LAK, on a 14×14×8 mesh of k-points. Its settings, its last cycles and its gradients are:

```
ENCUT = 600
LASPH = True
EDIFF = 8e-07
ISMEAR = 0
SIGMA = 0.1
METAGGA = LAK
LEFG = True

       N       E                     dE             d eps       ncg     rms          rms(c)
DAV:   8     0.392775871452E+02   -0.34252E-05   -0.14600E-06 10243   0.276E-02    0.527E-03
DAV:   9     0.392775833933E+02   -0.37519E-05   -0.85279E-07  8982   0.191E-02    0.181E-03
DAV:  10     0.392775838188E+02    0.42556E-06   -0.56236E-07  8667   0.126E-02
   1 F= 0.39277584E+02 E0= 0.39278952E+02  d E =-.273623E-02

Electric field gradients (V/A^2)
---------------------------------------------------------------------
 ion       V_xx      V_yy      V_zz      V_xy      V_xz      V_yz
---------------------------------------------------------------------
   1     -10.059   -10.059    20.119     0.000     0.000     0.000
   2     -10.059   -10.059    20.119    -0.000     0.000    -0.000
   3      26.316   -99.621    73.304    -0.000    -0.000    -0.000
   4     -99.621    26.316    73.304     0.000     0.000    -0.000
```

At O1, atom 1 of the table, the tensor's principal values are -10.56, -10.56 and 21.13 V/Å². As 1 V/Å² is 10²⁰ V/m², Vzz = 2.113×10²¹ V/m², and η = |-1.056 − (-1.056)|/2.113 = 0.00. Its coupling is C_Q = eQVzz/h = 0.02418 × (-25.6) × (2.113) = -1.308 MHz.

| Site | Atoms | Vzz (10²¹ V/m²) | η |
| --- | --- | --- | --- |
| O1 | 2 | +2.113 ± 0.101 | 0.00 ± <0.01 |

| Site | Nucleus | C_Q (MHz) | Lines with no applied or hyperfine field (MHz) |
| --- | --- | --- | --- |
| O1 | ¹⁷O | -1.31 ± 0.06 | 0.20, 0.39 |

## Pictures

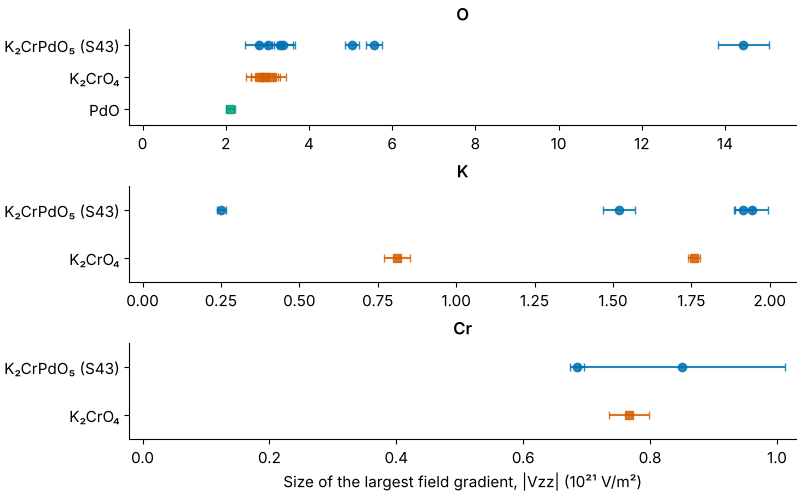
The size of the largest principal field gradient, |Vzz|, at each site of K2CrPdO5 (S43), as circles, and of its competing phases, as squares, in VASP's r²SCAN. A bar is the change to LAK. Each element has its own scale.

## Wall times

Each is the whole time from the start to the converged result. Like runs can differ several times over from one machine to another.

```
VASP, r²SCAN, field gradients, K2CrPdO5 (S43), 36 atoms, 600 eV, 4×3×2 k-points: 18.4 min on 16 virtual CPU cores (AMD EPYC)
VASP, LAK, field gradients, K2CrPdO5 (S43), 36 atoms, 600 eV, 4×3×2 k-points: 14.8 min on 16 virtual CPU cores (AMD EPYC)
VASP, r²SCAN, field gradients, K2CrO4, 28 atoms, 600 eV, 4×3×3 k-points: 9.4 min on 16 virtual CPU cores (AMD EPYC)
VASP, LAK, field gradients, K2CrO4, 28 atoms, 600 eV, 4×3×3 k-points: 7.7 min on 16 virtual CPU cores (AMD EPYC)
VASP, r²SCAN, field gradients, PdO, 4 atoms, 600 eV, 14×14×8 k-points: 0.72 min on 16 virtual CPU cores (Intel(R) Xeon(R) Processor @ 2.80GHz)
VASP, LAK, field gradients, PdO, 4 atoms, 600 eV, 14×14×8 k-points: 0.75 min on 16 virtual CPU cores (AMD EPYC)
```

Further known sources of error: the PAW files or their frozen cores.
